# Optical properties: Sr3Y13Al4, polymorph F1

Sr3Y13Al4 is treated as an alloy, with no charges.

Values are for ordering F1-1 (C2/m) alone. It stands for 95% of this polymorph's weight at 300 K, which includes any orderings that have no DFT of their own.



### Set-up

The cell has 20 atoms, and these vectors in Å, which fix the axes x, y and z and all fractional coordinates: a₁ = (0.0000, -3.8238, 0.0000); a₂ = (-6.2639, 1.9119, 0.0096); a₃ = (2.7547, 0.0000, -26.5143). The ground state is that of r²SCAN+rVV10 in VASP, at 600 eV on a 9×6×2 mesh, with 185 valence electrons.

```
       N       E                     dE             d eps       ncg     rms          rms(c)
DAV:   1    -0.143567038595E+04   -0.14357E+04   -0.83317E+03 20560   0.186E+02    0.202E+02
DAV:   2    -0.584099965231E+04   -0.44053E+04   -0.10843E+05 21168   0.440E+02    0.673E+02
DAV:   3    -0.301032481840E+04    0.28307E+04   -0.63920E+03 16344   0.248E+02    0.726E+02
DAV:   4    -0.244814987131E+04    0.56217E+03   -0.96216E+02 19760   0.719E+01    0.527E+02
DAV:   5    -0.560954561771E+03    0.18872E+04   -0.32790E+03 18952   0.766E+01    0.337E+02
DAV:   6    -0.340897412515E+03    0.22006E+03   -0.73233E+03 17576   0.102E+02    0.337E+02
DAV:   7    -0.387182275538E+03   -0.46285E+02   -0.15944E+03 16328   0.770E+01    0.143E+02
DAV:   8    -0.386016042316E+03    0.11662E+01   -0.21362E+02 16448   0.251E+01    0.126E+02
DAV:   9    -0.379436629066E+03    0.65794E+01   -0.71340E+01 17416   0.129E+01    0.119E+02
DAV:  10    -0.376268038692E+03    0.31686E+01   -0.12519E+01 15864   0.620E+00    0.107E+02
DAV:  11    -0.372659490948E+03    0.36085E+01   -0.42802E+00 17016   0.312E+00    0.986E+01
DAV:  12    -0.367409066825E+03    0.52504E+01   -0.11405E+01 16056   0.522E+00    0.834E+01
DAV:  13    -0.360726839350E+03    0.66822E+01   -0.93440E+00 15800   0.724E+00    0.602E+01
DAV:  14    -0.358919441102E+03    0.18074E+01   -0.11829E+01 16248   0.676E+00    0.458E+01
DAV:  15    -0.357304244756E+03    0.16152E+01   -0.33495E+00 15808   0.285E+00    0.418E+01
DAV:  16    -0.355214042822E+03    0.20902E+01   -0.85297E-01 15312   0.184E+00    0.392E+01
DAV:  17    -0.350529468499E+03    0.46846E+01   -0.91339E+00 15504   0.445E+00    0.267E+01
DAV:  18    -0.349988421167E+03    0.54105E+00   -0.28539E+00 15512   0.430E+00    0.233E+01
DAV:  19    -0.350867055890E+03   -0.87863E+00   -0.28679E+00 15928   0.341E+00    0.289E+01
DAV:  20    -0.351043731419E+03   -0.17668E+00   -0.62800E-01 15560   0.158E+00    0.290E+01
DAV:  21    -0.349502474552E+03    0.15413E+01   -0.34405E+00 14920   0.312E+00    0.208E+01
DAV:  22    -0.349094806514E+03    0.40767E+00   -0.23120E+00 15552   0.341E+00    0.135E+01
DAV:  23    -0.349119585067E+03   -0.24779E-01   -0.37782E-01 15856   0.146E+00    0.124E+01
DAV:  24    -0.349126369812E+03   -0.67847E-02   -0.29973E-01 16728   0.113E+00    0.137E+01
DAV:  25    -0.349270447906E+03   -0.14408E+00   -0.39114E-01 15096   0.164E+00    0.176E+01
DAV:  26    -0.349251512123E+03    0.18936E-01   -0.55429E-02 14768   0.705E-01    0.177E+01
DAV:  27    -0.349150384767E+03    0.10113E+00   -0.16470E-01 15272   0.106E+00    0.158E+01
DAV:  28    -0.349106237609E+03    0.44147E-01   -0.18092E-01 14752   0.109E+00    0.134E+01
DAV:  29    -0.349097462885E+03    0.87747E-02   -0.62398E-02 15720   0.700E-01    0.130E+01
DAV:  30    -0.349099177648E+03   -0.17148E-02   -0.11725E-02 16056   0.255E-01    0.126E+01
DAV:  31    -0.349105769159E+03   -0.65915E-02   -0.11705E-02 15864   0.267E-01    0.119E+01
DAV:  32    -0.349077001922E+03    0.28767E-01   -0.17659E-02 14744   0.395E-01    0.122E+01
DAV:  33    -0.349045408928E+03    0.31593E-01   -0.97967E-02 16376   0.624E-01    0.121E+01
DAV:  34    -0.349051002820E+03   -0.55939E-02   -0.17462E-02 15936   0.448E-01    0.123E+01
DAV:  35    -0.349050402491E+03    0.60033E-03   -0.31667E-03 15312   0.136E-01    0.126E+01
DAV:  36    -0.349051207230E+03   -0.80474E-03   -0.18314E-02 16840   0.345E-01    0.116E+01
DAV:  37    -0.349035829090E+03    0.15378E-01   -0.17919E-02 14608   0.480E-01    0.101E+01
DAV:  38    -0.349024628003E+03    0.11201E-01   -0.27619E-02 15224   0.532E-01    0.896E+00
DAV:  39    -0.349024572176E+03    0.55827E-04   -0.49825E-03 15688   0.172E-01    0.886E+00
DAV:  40    -0.349012717393E+03    0.11855E-01   -0.51853E-03 15608   0.251E-01    0.784E+00
DAV:  41    -0.348998381199E+03    0.14336E-01   -0.21098E-02 15864   0.527E-01    0.593E+00
DAV:  42    -0.348992807721E+03    0.55735E-02   -0.17589E-02 15288   0.445E-01    0.379E+00
DAV:  43    -0.348995506325E+03   -0.26986E-02   -0.66349E-03 16048   0.188E-01    0.298E+00
DAV:  44    -0.348993950694E+03    0.15556E-02   -0.11565E-03 15408   0.111E-01    0.235E+00
DAV:  45    -0.348993464831E+03    0.48586E-03   -0.17480E-03 15664   0.127E-01    0.134E+00
DAV:  46    -0.348987757345E+03    0.57075E-02   -0.39765E-02 16680   0.359E-01    0.706E-01
DAV:  47    -0.348987984534E+03   -0.22719E-03   -0.37356E-03 15664   0.186E-01    0.917E-01
DAV:  48    -0.348987801757E+03    0.18278E-03   -0.46193E-04 15808   0.603E-02    0.718E-01
DAV:  49    -0.348987704490E+03    0.97267E-04   -0.10072E-04 15712   0.287E-02    0.557E-01
DAV:  50    -0.348987568504E+03    0.13599E-03   -0.22152E-04 14968   0.497E-02    0.365E-01
DAV:  51    -0.348987536984E+03    0.31520E-04   -0.27938E-04 16152   0.507E-02    0.171E-01
DAV:  52    -0.348987629178E+03   -0.92194E-04   -0.38968E-04 15368   0.761E-02    0.403E-01
DAV:  53    -0.348987589526E+03    0.39652E-04   -0.10832E-04 14992   0.315E-02    0.322E-01
DAV:  54    -0.348987567257E+03    0.22269E-04   -0.12296E-05  9072   0.142E-02    0.287E-01
DAV:  55    -0.348987501178E+03    0.66079E-04   -0.11795E-04 14320   0.454E-02    0.147E-01
DAV:  56    -0.348987487539E+03    0.13639E-04   -0.61919E-05 14968   0.255E-02    0.656E-02
DAV:  57    -0.348987488710E+03   -0.11710E-05   -0.78061E-06  7736   0.843E-03
   1 F= -.34898749E+03 E0= -.34893328E+03  d E =-.108412E+00
```

Its density was then held while many empty bands were found on other meshes. ε₂ is the sum of the squared dipoles of all the vertical transitions at each energy, broadened by Gaussians of 0.2 eV, and ε₁ follows from it by the Kramers–Kronig relation. This treats electrons and holes as independent, so it has no excitons, no local fields and no transitions that need a phonon. These are the optical run's main settings.

```
ENCUT = 600
NBANDS = 278
ISMEAR = 0
SIGMA = 0.2
METAGGA = R2SCAN
LUSE_VDW = True
BPARAM = 11.95
CPARAM = 0.0093
ICHARG = 11
LOPTICS = True
OMEGAMAX = 120
NEDOS = 12001
CSHIFT = 0.01
```

### Convergence

Bands cross the Fermi level, so there is no gap, and the free electrons screen light with a plasma energy ωp, which their velocities at the Fermi level set. The run has no spin. Magnetic order or a larger cell, which it doesn't allow, could open a gap. A run is complete up to its top band's lowest level, measured from the Fermi level, and VASP rounds the number of bands up to suit its processors.

On the 9×6×2 mesh VASP gives this tensor of ωp², in eV²:

```
 plasma frequency squared (from intraband transitions)
       2.002       0.000      -0.144
       0.000       6.696       0.000
      -0.144       0.000       2.584
```

On the 10×6×2 mesh VASP gives this tensor of ωp², in eV²:

```
 plasma frequency squared (from intraband transitions)
       2.316      -0.000      -0.245
      -0.000       5.598       0.000
      -0.245       0.000       2.471
```

On the 11×6×2 mesh VASP gives this tensor of ωp², in eV²:

```
 plasma frequency squared (from intraband transitions)
       2.411      -0.000      -0.152
      -0.000       4.924       0.000
      -0.152       0.000       2.360
```

| Mesh | Distinct points | Bands | Complete to (eV) | ωp² along x (eV²) | Along y | Along z |
| --- | --- | --- | --- | --- | --- | --- |
| 9×6×2 | 52 | 288 | 18.73 | 2.00 | 6.70 | 2.58 |
| 10×6×2 | 60 | 288 | 18.71 | 2.32 | 5.60 | 2.47 |
| 11×6×2 | 68 | 288 | 18.68 | 2.41 | 4.92 | 2.36 |

A metal's sums are rough, so the meshes are averaged. The free electrons add −ωp² / (ω (ω + iγ)) to the tensor, with an assumed damping γ of 0.1 eV. VASP's mean ωp² is 3.485 eV², whose root is 1.87 eV. That is rough, and its filling is smeared by 0.2 eV. The calculation of the carriers, which interpolates the bands to a far denser mesh, gave principal plasma energies of 1.259, 1.445 and 2.345 eV. Those are used from here on, along their own axes: 1.259 eV along (0.00, 0.00, 1.00), 1.445 eV along (1.00, 0.00, 0.00) and 2.345 eV along (0.00, 1.00, 0.00).

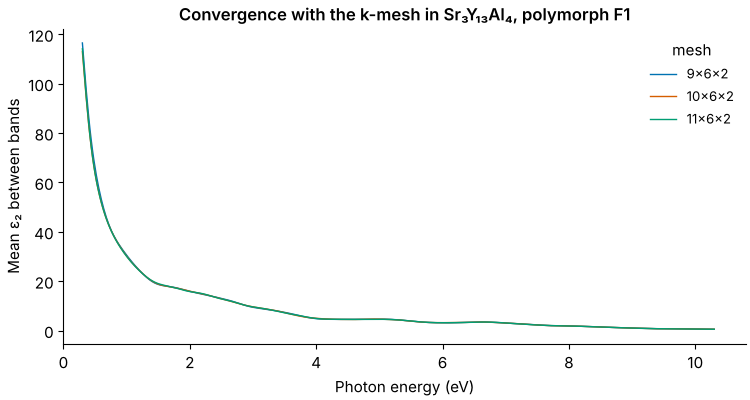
Ordering F1-1 (C2/m). The mean ε₂ of transitions between bands on each k-mesh, as calculated, with no shift and no further smoothing.

### The spectrum

These are rows of VASP's imaginary part, every 0.1 eV and then every 0.5, on the 11×6×2 mesh, which has only the transitions between bands.

```
  frequency dependent IMAGINARY DIELECTRIC FUNCTION (independent particle, no local field effects) density-density
     E(ev)      X         Y         Z        XY        YZ        ZX
    0.100000  108.981657   77.720711  124.158839   -0.000000    0.000000   -9.362345
    0.200000  143.345472  103.860975  162.533954   -0.000000    0.000000  -12.132382
    0.300000  119.801766   89.399361  133.229885   -0.000000    0.000000  -10.358446
    0.400000   88.557998   68.015784   94.448001   -0.000000    0.000000   -7.761536
    0.500000   68.601701   53.030663   69.488445   -0.000000    0.000000   -4.690380
    0.600000   56.562397   43.647439   55.133553   -0.000000    0.000000   -1.381023
    0.700000   47.773821   37.943411   45.706815    0.000000    0.000000    0.789898
    0.800000   40.822670   34.654686   38.734357    0.000000    0.000000    1.254367
    0.900000   35.420358   32.146194   33.453891    0.000000    0.000000    0.800949
    1.000000   31.216458   29.511339   29.378974    0.000000    0.000000    0.392856
    1.100000   27.801325   27.049321   25.984073    0.000000    0.000000    0.377597
    1.200000   24.817418   24.976295   23.083745    0.000000    0.000000    0.662829
    1.300000   22.248385   23.062051   20.703098    0.000000    0.000000    1.018098
    1.400000   20.340862   21.379000   18.886672    0.000000    0.000000    1.216111
    1.500000   19.040653   20.300435   17.701452    0.000000    0.000000    1.206287
    1.600000   18.010995   19.831179   17.064035    0.000000    0.000000    1.118021
    1.700000   17.065925   19.479906   16.695102    0.000000    0.000000    1.079188
    1.800000   16.168818   18.805043   16.308776    0.000000    0.000000    1.106603
    1.900000   15.371451   17.773426   15.938898    0.000000    0.000000    1.223465
    2.000000   14.830019   16.567068   15.949724    0.000000    0.000000    1.511889
    2.100000   14.553982   15.329911   16.323500    0.000000    0.000000    1.900639
    2.200000   14.281717   14.156252   16.435109    0.000000    0.000000    2.133007
    2.300000   13.785550   13.135724   15.880870    0.000000    0.000000    2.059656
    2.400000   13.155377   12.341663   14.937830    0.000000    0.000000    1.820790
    2.500000   12.587103   11.761064   14.067484    0.000000    0.000000    1.626060
    2.600000   12.027473   11.244001   13.383254    0.000000    0.000000    1.515391
    2.700000   11.312917   10.603019   12.731999    0.000000    0.000000    1.451778
    2.800000   10.510453    9.838550   11.995139    0.000000    0.000000    1.415702
    2.900000    9.821098    9.205540   11.204605    0.000000    0.000000    1.393093
    3.000000    9.305731    8.851961   10.528494    0.000000    0.000000    1.382829
    3.100000    8.890609    8.549711   10.089424    0.000000    0.000000    1.370262
    3.200000    8.458799    8.066747    9.795062    0.000000    0.000000    1.312484
    3.300000    7.904721    7.498308    9.460982    0.000000    0.000000    1.189329
    3.400000    7.249487    6.983450    8.982320    0.000000    0.000000    1.032281
    3.500000    6.677193    6.468962    8.378794    0.000000    0.000000    0.862190
    3.600000    6.337398    5.895920    7.756441    0.000000    0.000000    0.656172
    3.700000    6.114808    5.325672    7.168087    0.000000    0.000000    0.440329
    3.800000    5.767211    4.831893    6.578939    0.000000    0.000000    0.308098
    3.900000    5.282067    4.458823    6.020771    0.000000    0.000000    0.288026
    4.000000    4.846096    4.258857    5.580891    0.000000    0.000000    0.317731
    4.100000    4.561134    4.257296    5.252457    0.000000    0.000000    0.325967
    4.200000    4.409690    4.392427    4.979215    0.000000    0.000000    0.258621
    4.300000    4.360375    4.534361    4.752995    0.000000    0.000000    0.112475
    4.400000    4.379209    4.593899    4.588218    0.000000    0.000000   -0.030330
    4.500000    4.439649    4.578600    4.482054   -0.000000    0.000000   -0.101749
    4.600000    4.547611    4.552725    4.411184   -0.000000    0.000000   -0.145159
    4.700000    4.679225    4.574630    4.358194   -0.000000    0.000000   -0.226737
    4.800000    4.754249    4.637496    4.340888   -0.000000    0.000000   -0.314794
    4.900000    4.710349    4.682951    4.375547   -0.000000    0.000000   -0.337663
    5.000000    4.585422    4.687154    4.421745   -0.000000    0.000000   -0.315308
    5.100000    4.484843    4.665813    4.403578   -0.000000    0.000000   -0.327741
    5.200000    4.440043    4.610332    4.279000   -0.000000    0.000000   -0.393423
    5.300000    4.392975    4.493637    4.046397   -0.000000    0.000000   -0.464851
    5.400000    4.284021    4.322540    3.726486   -0.000000    0.000000   -0.495901
    5.500000    4.072853    4.138184    3.379602   -0.000000    0.000000   -0.475097
    5.600000    3.781347    3.971716    3.086845   -0.000000    0.000000   -0.415635
    5.700000    3.501264    3.831567    2.894872   -0.000000    0.000000   -0.328367
    5.800000    3.294004    3.717908    2.799083   -0.000000    0.000000   -0.232399
    5.900000    3.165204    3.634823    2.775049   -0.000000    0.000000   -0.162532
    6.000000    3.112112    3.579738    2.809057   -0.000000    0.000000   -0.137648
    6.100000    3.116798    3.523011    2.885553   -0.000000    0.000000   -0.157506
    6.200000    3.143970    3.465210    2.976601   -0.000000    0.000000   -0.214144
    6.300000    3.190534    3.457582    3.070652   -0.000000    0.000000   -0.289694
    6.400000    3.284840    3.499291    3.179648   -0.000000    0.000000   -0.363095
    6.500000    3.413488    3.521817    3.292674   -0.000000    0.000000   -0.416558
    6.600000    3.499097    3.495009    3.365790   -0.000000    0.000000   -0.429533
    6.700000    3.480898    3.451310    3.368703   -0.000000    0.000000   -0.395535
    6.800000    3.372961    3.407443    3.287139   -0.000000    0.000000   -0.340599
    6.900000    3.230824    3.325844    3.131983   -0.000000    0.000000   -0.293650
    7.000000    3.090851    3.163002    2.961373   -0.000000    0.000000   -0.255773
    7.100000    2.945619    2.936340    2.811506   -0.000000    0.000000   -0.215766
    7.200000    2.791021    2.710195    2.657419   -0.000000    0.000000   -0.183532
    7.300000    2.656974    2.517675    2.474357   -0.000000    0.000000   -0.184228
    7.400000    2.554617    2.345531    2.274967   -0.000000    0.000000   -0.218061
    7.500000    2.460072    2.185292    2.089050   -0.000000    0.000000   -0.254868
    7.600000    2.366024    2.046485    1.939026   -0.000000    0.000000   -0.276047
    7.700000    2.301830    1.929704    1.836043   -0.000000    0.000000   -0.289261
    7.800000    2.280580    1.824979    1.778866   -0.000000    0.000000   -0.298705
    7.900000    2.259106    1.729870    1.748905   -0.000000    0.000000   -0.290009
    8.000000    2.191416    1.652628    1.724146   -0.000000    0.000000   -0.248684
    8.100000    2.074906    1.602044    1.691896   -0.000000    0.000000   -0.180063
    8.200000    1.929413    1.569736    1.637992   -0.000000    0.000000   -0.107668
    8.300000    1.780035    1.531065    1.556516   -0.000000    0.000000   -0.054767
    8.400000    1.652038    1.467530    1.465265   -0.000000    0.000000   -0.029648
    8.500000    1.554190    1.381500    1.379881   -0.000000    0.000000   -0.027280
    8.600000    1.465398    1.294907    1.294367   -0.000000    0.000000   -0.036662
    8.700000    1.355443    1.226108    1.201038   -0.000000    0.000000   -0.046047
    8.800000    1.221705    1.169704    1.107567   -0.000000    0.000000   -0.047412
    8.900000    1.086595    1.108108    1.026939   -0.000000    0.000000   -0.039150
    9.000000    0.968039    1.037048    0.962378   -0.000000    0.000000   -0.024115
    9.100000    0.869010    0.970098    0.906080   -0.000000    0.000000   -0.006875
    9.200000    0.787258    0.918013    0.848173   -0.000000    0.000000    0.006737
    9.300000    0.722364    0.881580    0.786457    0.000000    0.000000    0.015074
    9.400000    0.674002    0.863280    0.730212    0.000000    0.000000    0.021138
    9.500000    0.640133    0.866810    0.692021    0.000000    0.000000    0.023821
    9.600000    0.618101    0.878261    0.673147    0.000000    0.000000    0.019619
    9.700000    0.605168    0.861879    0.662484    0.000000    0.000000    0.011027
    9.800000    0.597625    0.800332    0.649544    0.000000    0.000000    0.003565
    9.900000    0.589946    0.716088    0.630528   -0.000000    0.000000   -0.000443
   10.000000    0.579069    0.636360    0.604421   -0.000000    0.000000   -0.003353
   10.100000    0.567158    0.572725    0.571809   -0.000000    0.000000   -0.009678
   10.200000    0.555458    0.529612    0.536359   -0.000000    0.000000   -0.020337
   10.300000    0.541355    0.504549    0.503201   -0.000000    0.000000   -0.030981
   10.500000    0.498610    0.472232    0.455064   -0.000000    0.000000   -0.035481
   11.000000    0.358461    0.364610    0.393239   -0.000000    0.000000   -0.021490
   11.500000    0.302287    0.366392    0.306876   -0.000000    0.000000   -0.006845
   12.000000    0.274847    0.319610    0.268119   -0.000000    0.000000   -0.010643
   12.500000    0.229191    0.237202    0.238480    0.000000    0.000000    0.011086
   13.000000    0.193097    0.187047    0.205318    0.000000    0.000000    0.023800
   13.500000    0.147875    0.159279    0.178198    0.000000    0.000000    0.020701
   14.000000    0.134976    0.135120    0.144251    0.000000    0.000000    0.008847
   14.500000    0.138573    0.107022    0.136426   -0.000000    0.000000   -0.000565
   15.000000    0.142836    0.095540    0.120157   -0.000000    0.000000   -0.008964
   15.500000    0.122539    0.092328    0.110403   -0.000000    0.000000   -0.009396
   16.000000    0.113303    0.109988    0.099170   -0.000000    0.000000   -0.004821
   16.500000    0.106061    0.100951    0.095015   -0.000000    0.000000   -0.003798
   17.000000    0.087986    0.080987    0.084504   -0.000000    0.000000   -0.001458
   17.500000    0.076271    0.072821    0.073487    0.000000    0.000000    0.002368
   18.000000    0.069275    0.076092    0.068332    0.000000    0.000000    0.003837
   18.500000    0.082753    0.101579    0.089253   -0.000000    0.000000    0.001446
```

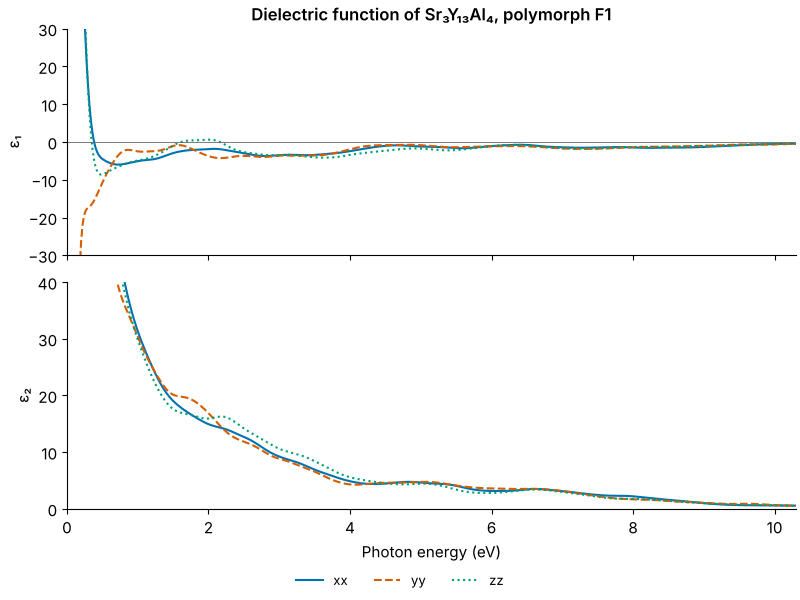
Ordering F1-1 (C2/m). The real (top) and imaginary (bottom) diagonal parts of the dielectric tensor from independent transitions in r²SCAN+rVV10, with the free electrons' term. It is drawn from 0.1 eV, with the scales cut.

The table gives the tensor that results, in the axes above, each value as a mean over 0.02 eV. The complex index is n + ik = √ε, the absorption coefficient is α = 4πk/λ, and the reflectance face on is |(√ε − 1)/(√ε + 1)|². In the table n, k and α are those of the mean of the tensor's diagonal, and R is the mean over its three principal polarisations.

| Energy (eV) | ε₁ xx | ε₁ yy | ε₁ zz | ε₁ xz | ε₂ xx | ε₂ yy | ε₂ zz | ε₂ xz | n | k | α (1/µm) | R (%) |
| --- | --- | --- | --- | --- | --- | --- | --- | --- | --- | --- | --- | --- |
| 0.2 | 56.52 | -26.47 | 69.11 | -4.61 | 165.58 | 158.47 | 176.05 | -10.12 | 10.075 | 8.273 | 16.77 | 79.5 |
| 0.3 | 14.35 | -17.37 | 13.42 | 0.26 | 127.90 | 109.13 | 137.04 | -9.65 | 8.006 | 7.787 | 23.68 | 77.6 |
| 0.4 | -1.25 | -14.92 | -6.27 | 3.71 | 92.89 | 78.08 | 96.08 | -7.77 | 6.397 | 6.958 | 28.21 | 75.2 |
| 0.5 | -4.48 | -10.79 | -8.60 | 5.85 | 71.15 | 59.10 | 70.30 | -4.90 | 5.448 | 6.135 | 31.09 | 72.5 |
| 0.6 | -5.52 | -7.08 | -7.67 | 6.17 | 57.72 | 47.59 | 55.48 | -1.68 | 4.861 | 5.513 | 33.52 | 70.0 |
| 0.7 | -5.98 | -4.11 | -6.77 | 4.86 | 48.12 | 40.51 | 45.89 | 0.62 | 4.448 | 5.040 | 35.76 | 67.7 |
| 0.8 | -5.86 | -2.37 | -5.99 | 3.12 | 40.91 | 36.37 | 39.02 | 1.36 | 4.142 | 4.679 | 37.94 | 65.8 |
| 0.9 | -5.47 | -2.14 | -5.33 | 2.00 | 35.50 | 33.40 | 33.92 | 1.05 | 3.888 | 4.408 | 40.21 | 64.1 |
| 1.0 | -5.08 | -2.49 | -4.91 | 1.70 | 31.37 | 30.39 | 29.89 | 0.58 | 3.652 | 4.183 | 42.39 | 62.7 |
| 1.1 | -4.83 | -2.56 | -4.55 | 1.81 | 28.07 | 27.51 | 26.41 | 0.43 | 3.438 | 3.975 | 44.32 | 61.3 |
| 1.2 | -4.64 | -2.47 | -3.98 | 1.94 | 25.18 | 25.11 | 23.36 | 0.58 | 3.250 | 3.777 | 45.93 | 59.9 |
| 1.3 | -4.24 | -2.29 | -3.15 | 1.92 | 22.59 | 22.95 | 20.81 | 0.91 | 3.092 | 3.576 | 47.12 | 58.2 |
| 1.4 | -3.59 | -1.75 | -2.07 | 1.66 | 20.52 | 21.16 | 18.85 | 1.20 | 2.988 | 3.376 | 47.91 | 56.3 |
| 1.5 | -2.95 | -1.07 | -0.95 | 1.32 | 19.04 | 20.14 | 17.60 | 1.26 | 2.945 | 3.213 | 48.85 | 54.6 |
| 1.6 | -2.50 | -0.85 | -0.08 | 1.12 | 17.95 | 19.80 | 16.98 | 1.15 | 2.927 | 3.116 | 50.54 | 53.5 |
| 1.7 | -2.23 | -1.31 | 0.34 | 1.10 | 17.05 | 19.57 | 16.69 | 1.05 | 2.893 | 3.072 | 52.93 | 53.0 |
| 1.8 | -2.09 | -2.16 | 0.43 | 1.18 | 16.27 | 18.99 | 16.38 | 1.06 | 2.827 | 3.044 | 55.54 | 52.8 |
| 1.9 | -1.99 | -3.02 | 0.51 | 1.27 | 15.54 | 18.06 | 16.02 | 1.23 | 2.748 | 3.009 | 57.94 | 52.5 |
| 2.0 | -1.87 | -3.73 | 0.63 | 1.25 | 14.93 | 16.87 | 15.92 | 1.52 | 2.677 | 2.971 | 60.22 | 52.3 |
| 2.1 | -1.83 | -4.18 | 0.40 | 1.03 | 14.52 | 15.52 | 16.14 | 1.82 | 2.611 | 2.947 | 62.74 | 52.2 |
| 2.2 | -2.01 | -4.27 | -0.37 | 0.68 | 14.21 | 14.18 | 16.26 | 2.01 | 2.533 | 2.938 | 65.50 | 52.3 |
| 2.3 | -2.35 | -4.05 | -1.40 | 0.28 | 13.78 | 13.09 | 15.89 | 2.01 | 2.438 | 2.923 | 68.13 | 52.3 |
| 2.4 | -2.67 | -3.78 | -2.22 | -0.03 | 13.22 | 12.35 | 15.07 | 1.86 | 2.341 | 2.894 | 70.39 | 52.2 |
| 2.5 | -2.97 | -3.68 | -2.68 | -0.20 | 12.67 | 11.84 | 14.17 | 1.65 | 2.253 | 2.861 | 72.50 | 52.0 |
| 2.6 | -3.32 | -3.77 | -2.96 | -0.24 | 12.08 | 11.34 | 13.40 | 1.48 | 2.165 | 2.835 | 74.70 | 52.0 |
| 2.7 | -3.62 | -3.94 | -3.22 | -0.22 | 11.32 | 10.71 | 12.69 | 1.42 | 2.064 | 2.803 | 76.71 | 52.2 |
| 2.8 | -3.73 | -3.98 | -3.45 | -0.25 | 10.49 | 9.95 | 11.95 | 1.46 | 1.962 | 2.751 | 78.08 | 52.0 |
| 2.9 | -3.64 | -3.82 | -3.53 | -0.38 | 9.77 | 9.27 | 11.21 | 1.52 | 1.879 | 2.683 | 78.85 | 51.5 |
| 3.0 | -3.51 | -3.63 | -3.48 | -0.58 | 9.21 | 8.82 | 10.58 | 1.50 | 1.821 | 2.618 | 79.61 | 50.7 |
| 3.1 | -3.41 | -3.59 | -3.42 | -0.77 | 8.78 | 8.45 | 10.14 | 1.39 | 1.773 | 2.572 | 80.82 | 50.3 |
| 3.2 | -3.40 | -3.63 | -3.47 | -0.91 | 8.40 | 8.01 | 9.80 | 1.24 | 1.719 | 2.541 | 82.41 | 50.2 |
| 3.3 | -3.47 | -3.62 | -3.65 | -0.99 | 7.97 | 7.51 | 9.45 | 1.08 | 1.654 | 2.513 | 84.06 | 50.3 |
| 3.4 | -3.51 | -3.59 | -3.89 | -1.03 | 7.44 | 7.04 | 8.98 | 0.93 | 1.577 | 2.480 | 85.45 | 50.4 |
| 3.5 | -3.43 | -3.57 | -4.06 | -1.06 | 6.90 | 6.54 | 8.39 | 0.81 | 1.495 | 2.434 | 86.33 | 50.5 |
| 3.6 | -3.29 | -3.48 | -4.14 | -1.09 | 6.43 | 5.95 | 7.78 | 0.68 | 1.415 | 2.374 | 86.64 | 50.3 |
| 3.7 | -3.14 | -3.24 | -4.14 | -1.11 | 6.00 | 5.37 | 7.15 | 0.53 | 1.340 | 2.303 | 86.36 | 49.9 |
| 3.8 | -2.97 | -2.87 | -4.01 | -1.06 | 5.58 | 4.86 | 6.51 | 0.38 | 1.275 | 2.216 | 85.34 | 49.0 |
| 3.9 | -2.73 | -2.42 | -3.75 | -0.97 | 5.18 | 4.50 | 5.95 | 0.29 | 1.231 | 2.117 | 83.66 | 47.5 |
| 4.0 | -2.43 | -1.94 | -3.43 | -0.90 | 4.85 | 4.29 | 5.55 | 0.27 | 1.213 | 2.018 | 81.82 | 45.4 |
| 4.1 | -2.12 | -1.50 | -3.14 | -0.88 | 4.60 | 4.24 | 5.27 | 0.28 | 1.217 | 1.932 | 80.31 | 43.1 |
| 4.2 | -1.79 | -1.16 | -2.91 | -0.94 | 4.43 | 4.32 | 5.04 | 0.27 | 1.233 | 1.864 | 79.36 | 41.2 |
| 4.3 | -1.48 | -0.97 | -2.70 | -1.00 | 4.36 | 4.44 | 4.83 | 0.18 | 1.253 | 1.813 | 79.01 | 39.8 |
| 4.4 | -1.22 | -0.87 | -2.50 | -1.01 | 4.37 | 4.53 | 4.65 | 0.04 | 1.273 | 1.775 | 79.17 | 38.9 |
| 4.5 | -1.03 | -0.83 | -2.31 | -0.98 | 4.44 | 4.59 | 4.50 | -0.08 | 1.290 | 1.747 | 79.70 | 38.2 |
| 4.6 | -0.91 | -0.81 | -2.12 | -0.92 | 4.55 | 4.60 | 4.38 | -0.18 | 1.305 | 1.727 | 80.53 | 37.6 |
| 4.7 | -0.90 | -0.77 | -1.93 | -0.85 | 4.68 | 4.60 | 4.31 | -0.26 | 1.320 | 1.716 | 81.73 | 37.2 |
| 4.8 | -0.99 | -0.74 | -1.77 | -0.75 | 4.75 | 4.63 | 4.31 | -0.33 | 1.330 | 1.714 | 83.40 | 37.0 |
| 4.9 | -1.12 | -0.76 | -1.69 | -0.66 | 4.72 | 4.69 | 4.37 | -0.34 | 1.333 | 1.723 | 85.57 | 37.1 |
| 5.0 | -1.21 | -0.85 | -1.74 | -0.60 | 4.62 | 4.74 | 4.43 | -0.34 | 1.323 | 1.737 | 88.02 | 37.6 |
| 5.1 | -1.25 | -0.99 | -1.88 | -0.58 | 4.52 | 4.74 | 4.41 | -0.35 | 1.301 | 1.751 | 90.51 | 38.2 |
| 5.2 | -1.29 | -1.16 | -2.05 | -0.55 | 4.45 | 4.67 | 4.28 | -0.40 | 1.267 | 1.762 | 92.86 | 39.0 |
| 5.3 | -1.38 | -1.31 | -2.18 | -0.48 | 4.39 | 4.51 | 4.04 | -0.46 | 1.222 | 1.765 | 94.81 | 39.9 |
| 5.4 | -1.52 | -1.39 | -2.23 | -0.37 | 4.27 | 4.30 | 3.72 | -0.49 | 1.168 | 1.754 | 95.99 | 40.6 |
| 5.5 | -1.64 | -1.40 | -2.16 | -0.26 | 4.05 | 4.10 | 3.38 | -0.46 | 1.114 | 1.724 | 96.12 | 40.8 |
| 5.6 | -1.67 | -1.36 | -1.98 | -0.18 | 3.76 | 3.93 | 3.09 | -0.40 | 1.071 | 1.678 | 95.23 | 40.3 |
| 5.7 | -1.58 | -1.31 | -1.74 | -0.13 | 3.49 | 3.79 | 2.90 | -0.32 | 1.046 | 1.623 | 93.76 | 39.2 |
| 5.8 | -1.42 | -1.24 | -1.50 | -0.13 | 3.29 | 3.69 | 2.81 | -0.25 | 1.039 | 1.570 | 92.31 | 37.6 |
| 5.9 | -1.24 | -1.18 | -1.29 | -0.16 | 3.18 | 3.62 | 2.77 | -0.19 | 1.046 | 1.526 | 91.28 | 36.1 |
| 6.0 | -1.09 | -1.14 | -1.10 | -0.20 | 3.14 | 3.59 | 2.79 | -0.17 | 1.060 | 1.495 | 90.90 | 34.7 |
| 6.1 | -0.97 | -1.12 | -0.94 | -0.25 | 3.13 | 3.55 | 2.85 | -0.18 | 1.077 | 1.474 | 91.11 | 33.7 |
| 6.2 | -0.87 | -1.10 | -0.83 | -0.28 | 3.14 | 3.50 | 2.95 | -0.21 | 1.095 | 1.461 | 91.80 | 33.0 |
| 6.3 | -0.79 | -1.08 | -0.78 | -0.29 | 3.19 | 3.49 | 3.08 | -0.27 | 1.115 | 1.458 | 93.11 | 32.6 |
| 6.4 | -0.74 | -1.09 | -0.80 | -0.27 | 3.29 | 3.51 | 3.22 | -0.33 | 1.135 | 1.472 | 95.46 | 32.7 |
| 6.5 | -0.79 | -1.15 | -0.91 | -0.22 | 3.42 | 3.52 | 3.34 | -0.38 | 1.141 | 1.501 | 98.90 | 33.5 |
| 6.6 | -0.94 | -1.25 | -1.08 | -0.15 | 3.49 | 3.51 | 3.40 | -0.41 | 1.128 | 1.536 | 102.76 | 34.7 |
| 6.7 | -1.12 | -1.36 | -1.27 | -0.07 | 3.46 | 3.46 | 3.37 | -0.40 | 1.096 | 1.565 | 106.27 | 36.1 |
| 6.8 | -1.26 | -1.48 | -1.44 | -0.01 | 3.35 | 3.39 | 3.27 | -0.36 | 1.055 | 1.583 | 109.08 | 37.4 |
| 6.9 | -1.35 | -1.61 | -1.57 | 0.02 | 3.22 | 3.28 | 3.12 | -0.31 | 1.009 | 1.589 | 111.16 | 38.6 |
| 7.0 | -1.41 | -1.73 | -1.64 | 0.02 | 3.11 | 3.13 | 2.95 | -0.27 | 0.964 | 1.588 | 112.68 | 39.6 |
| 7.1 | -1.47 | -1.81 | -1.69 | 0.02 | 2.98 | 2.94 | 2.80 | -0.23 | 0.919 | 1.581 | 113.79 | 40.6 |
| 7.2 | -1.51 | -1.84 | -1.74 | 0.01 | 2.83 | 2.74 | 2.65 | -0.21 | 0.874 | 1.568 | 114.44 | 41.5 |
| 7.3 | -1.52 | -1.83 | -1.77 | -0.01 | 2.68 | 2.55 | 2.47 | -0.20 | 0.830 | 1.548 | 114.57 | 42.3 |
| 7.4 | -1.50 | -1.82 | -1.76 | -0.03 | 2.55 | 2.38 | 2.28 | -0.21 | 0.789 | 1.523 | 114.22 | 43.0 |
| 7.5 | -1.46 | -1.79 | -1.72 | -0.03 | 2.43 | 2.21 | 2.10 | -0.23 | 0.753 | 1.492 | 113.38 | 43.4 |
| 7.6 | -1.41 | -1.73 | -1.63 | -0.02 | 2.34 | 2.04 | 1.95 | -0.26 | 0.725 | 1.455 | 112.06 | 43.4 |
| 7.7 | -1.36 | -1.64 | -1.52 | 0.01 | 2.29 | 1.89 | 1.83 | -0.28 | 0.708 | 1.418 | 110.63 | 43.0 |
| 7.8 | -1.35 | -1.54 | -1.42 | 0.06 | 2.29 | 1.79 | 1.77 | -0.30 | 0.702 | 1.389 | 109.79 | 42.3 |
| 7.9 | -1.40 | -1.45 | -1.35 | 0.12 | 2.27 | 1.71 | 1.75 | -0.29 | 0.695 | 1.372 | 109.87 | 41.9 |
| 8.0 | -1.48 | -1.37 | -1.31 | 0.18 | 2.19 | 1.66 | 1.73 | -0.25 | 0.683 | 1.362 | 110.41 | 41.9 |
| 8.1 | -1.53 | -1.32 | -1.31 | 0.21 | 2.07 | 1.62 | 1.70 | -0.18 | 0.664 | 1.352 | 110.97 | 42.2 |
| 8.2 | -1.56 | -1.28 | -1.32 | 0.21 | 1.93 | 1.58 | 1.65 | -0.12 | 0.641 | 1.341 | 111.47 | 42.8 |
| 8.3 | -1.55 | -1.27 | -1.33 | 0.19 | 1.79 | 1.54 | 1.57 | -0.06 | 0.615 | 1.328 | 111.72 | 43.6 |
| 8.4 | -1.53 | -1.26 | -1.33 | 0.15 | 1.67 | 1.47 | 1.47 | -0.03 | 0.586 | 1.311 | 111.58 | 44.5 |
| 8.5 | -1.50 | -1.24 | -1.31 | 0.11 | 1.57 | 1.38 | 1.37 | -0.03 | 0.558 | 1.289 | 111.09 | 45.4 |
| 8.6 | -1.48 | -1.20 | -1.28 | 0.09 | 1.47 | 1.28 | 1.27 | -0.04 | 0.530 | 1.265 | 110.28 | 46.1 |
| 8.7 | -1.47 | -1.13 | -1.23 | 0.09 | 1.35 | 1.22 | 1.18 | -0.04 | 0.505 | 1.238 | 109.21 | 46.7 |
| 8.8 | -1.45 | -1.08 | -1.17 | 0.09 | 1.22 | 1.17 | 1.10 | -0.04 | 0.481 | 1.211 | 107.98 | 47.3 |
| 8.9 | -1.39 | -1.05 | -1.12 | 0.10 | 1.09 | 1.12 | 1.04 | -0.04 | 0.457 | 1.182 | 106.61 | 47.9 |
| 9.0 | -1.31 | -1.02 | -1.07 | 0.10 | 0.97 | 1.05 | 0.97 | -0.03 | 0.434 | 1.151 | 104.96 | 48.6 |
| 9.1 | -1.23 | -0.98 | -1.02 | 0.10 | 0.87 | 0.97 | 0.91 | -0.01 | 0.412 | 1.115 | 102.84 | 49.0 |
| 9.2 | -1.13 | -0.91 | -0.97 | 0.09 | 0.79 | 0.91 | 0.85 | 0.01 | 0.394 | 1.076 | 100.32 | 49.2 |
| 9.3 | -1.03 | -0.83 | -0.91 | 0.07 | 0.72 | 0.86 | 0.79 | 0.02 | 0.381 | 1.034 | 97.48 | 48.8 |
| 9.4 | -0.94 | -0.75 | -0.84 | 0.05 | 0.67 | 0.84 | 0.73 | 0.03 | 0.376 | 0.992 | 94.48 | 47.9 |
| 9.5 | -0.84 | -0.69 | -0.76 | 0.03 | 0.64 | 0.85 | 0.69 | 0.03 | 0.380 | 0.954 | 91.85 | 46.3 |
| 9.6 | -0.76 | -0.67 | -0.70 | 0.02 | 0.62 | 0.87 | 0.67 | 0.02 | 0.389 | 0.927 | 90.23 | 44.7 |
| 9.7 | -0.69 | -0.70 | -0.64 | 0.01 | 0.61 | 0.86 | 0.66 | 0.01 | 0.390 | 0.910 | 89.48 | 43.9 |
| 9.8 | -0.63 | -0.72 | -0.61 | 0.01 | 0.60 | 0.80 | 0.65 | 0.00 | 0.383 | 0.893 | 88.69 | 43.7 |
| 9.9 | -0.58 | -0.70 | -0.57 | 0.01 | 0.60 | 0.72 | 0.63 | 0.00 | 0.372 | 0.871 | 87.35 | 43.6 |
| 10.0 | -0.54 | -0.66 | -0.54 | 0.01 | 0.59 | 0.65 | 0.60 | -0.01 | 0.363 | 0.844 | 85.56 | 43.5 |
| 10.1 | -0.51 | -0.60 | -0.51 | 0.00 | 0.57 | 0.59 | 0.57 | -0.01 | 0.355 | 0.816 | 83.58 | 43.2 |
| 10.2 | -0.48 | -0.54 | -0.48 | 0.00 | 0.56 | 0.55 | 0.54 | -0.02 | 0.350 | 0.789 | 81.54 | 42.8 |
| 10.5 | -0.40 | -0.40 | -0.35 | 0.02 | 0.49 | 0.47 | 0.45 | -0.03 | 0.336 | 0.704 | 74.87 | 41.1 |
| 11.0 | -0.22 | -0.17 | -0.18 | 0.03 | 0.36 | 0.37 | 0.39 | -0.02 | 0.339 | 0.550 | 61.34 | 35.3 |
| 11.5 | -0.04 | -0.01 | -0.03 | 0.03 | 0.30 | 0.37 | 0.31 | 0.00 | 0.388 | 0.420 | 48.93 | 26.4 |
| 12.0 | 0.09 | 0.07 | 0.12 | 0.03 | 0.28 | 0.32 | 0.27 | -0.01 | 0.446 | 0.325 | 39.50 | 18.8 |
| 12.5 | 0.21 | 0.17 | 0.22 | 0.03 | 0.23 | 0.23 | 0.24 | 0.01 | 0.503 | 0.232 | 29.41 | 13.2 |
| 13.0 | 0.31 | 0.29 | 0.33 | 0.01 | 0.19 | 0.19 | 0.21 | 0.02 | 0.581 | 0.169 | 22.31 | 8.1 |
| 13.5 | 0.41 | 0.40 | 0.42 | 0.00 | 0.15 | 0.15 | 0.17 | 0.02 | 0.650 | 0.122 | 16.76 | 5.0 |
| 14.0 | 0.52 | 0.49 | 0.50 | -0.01 | 0.13 | 0.14 | 0.15 | 0.01 | 0.717 | 0.097 | 13.73 | 3.0 |
| 14.5 | 0.61 | 0.58 | 0.59 | -0.01 | 0.14 | 0.11 | 0.14 | 0.00 | 0.775 | 0.083 | 12.22 | 1.8 |
| 15.0 | 0.67 | 0.67 | 0.66 | -0.01 | 0.14 | 0.10 | 0.12 | -0.01 | 0.818 | 0.073 | 11.09 | 1.2 |
| 15.5 | 0.73 | 0.75 | 0.73 | 0.00 | 0.12 | 0.10 | 0.11 | -0.01 | 0.860 | 0.064 | 9.98 | 0.7 |
| 16.0 | 0.80 | 0.81 | 0.80 | 0.01 | 0.11 | 0.10 | 0.10 | -0.01 | 0.897 | 0.059 | 9.51 | 0.4 |
| 16.5 | 0.85 | 0.87 | 0.86 | 0.01 | 0.11 | 0.10 | 0.10 | 0.00 | 0.930 | 0.054 | 9.08 | 0.2 |
| 17.0 | 0.92 | 0.93 | 0.93 | 0.01 | 0.09 | 0.08 | 0.08 | 0.00 | 0.962 | 0.044 | 7.66 | 0.1 |
| 17.5 | 0.99 | 1.01 | 1.00 | 0.01 | 0.08 | 0.07 | 0.07 | 0.00 | 1.000 | 0.037 | 6.61 | 0.0 |
| 18.0 | 1.08 | 1.09 | 1.09 | 0.00 | 0.07 | 0.07 | 0.07 | 0.00 | 1.043 | 0.034 | 6.16 | 0.1 |
| 18.5 | 1.21 | 1.22 | 1.22 | 0.00 | 0.08 | 0.10 | 0.09 | 0.00 | 1.103 | 0.042 | 7.80 | 0.3 |

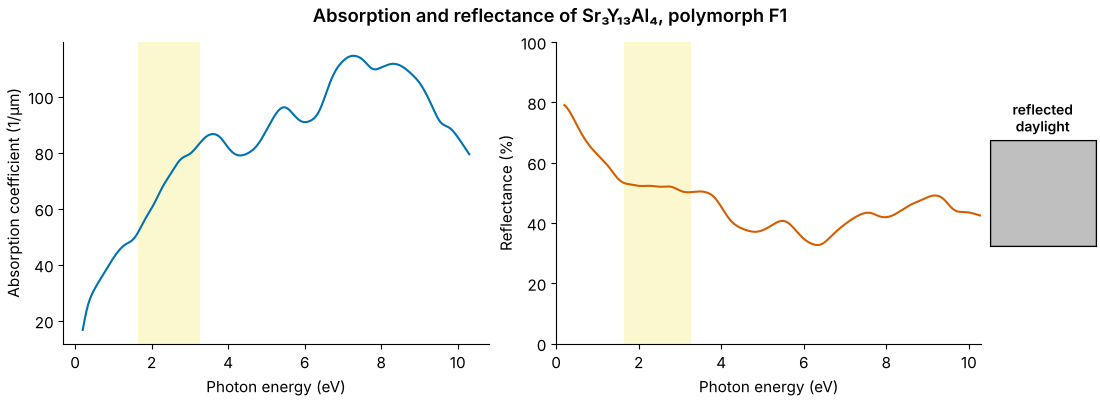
Ordering F1-1 (C2/m). The absorption coefficient of the mean permittivity (left), and the reflectance face on as a mean over polarisations, smoothed by 0.05 eV (middle). Yellow marks the visible range. The square is the colour of reflected daylight.

Reflected daylight has the CIELAB coordinates L* 77, a* 0, b* 0, which is light grey.

### Energy loss and films

A fast electron loses energy in proportion to −Im(1/ε), which peaks at a plasmon, where ε₁ passes through zero. A peak at which ε₁ stays far from zero comes from transitions between bands, and the main plasmon can lie above the range shown. Local fields, which are left out, move such peaks.

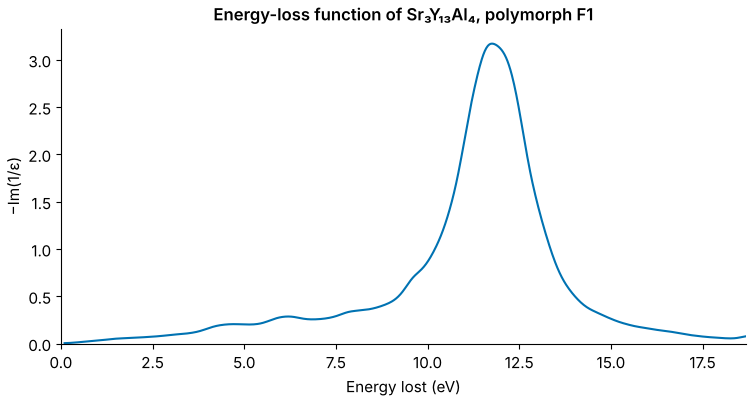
Ordering F1-1 (C2/m). The loss function of the mean permittivity, as fast electrons would see it at small angles, smoothed by 0.1 eV.

| Peak (eV) | −Im(1/ε) | ε₁ there | ε₂ there |
| --- | --- | --- | --- |
| 11.76 | 3.17 | 0.04 | 0.31 |

A free-standing film of thickness d passes the share |(1 − r²) e^(iδ) / (1 − r² e^(2iδ))|² of the light, with r = (√ε − 1)/(√ε + 1) and δ = 2π √ε d/λ. The table gives it in %, for the mean permittivity.

| Wavelength (nm) | 5 nm | 20 nm | 50 nm |
| --- | --- | --- | --- |
| 193 | 60.3 | 16.2 | 1.0 |
| 248 | 58.9 | 16.5 | 1.3 |
| 355 | 55.4 | 14.0 | 1.2 |
| 405 | 53.0 | 13.5 | 1.3 |
| 486 | 49.9 | 12.6 | 1.5 |
| 589 | 50.1 | 13.4 | 2.2 |
| 656 | 51.0 | 14.2 | 2.6 |
| 1064 | 52.6 | 15.4 | 3.4 |
| 1550 | 51.4 | 14.8 | 3.6 |
| 2500 | 49.2 | 13.5 | 3.4 |

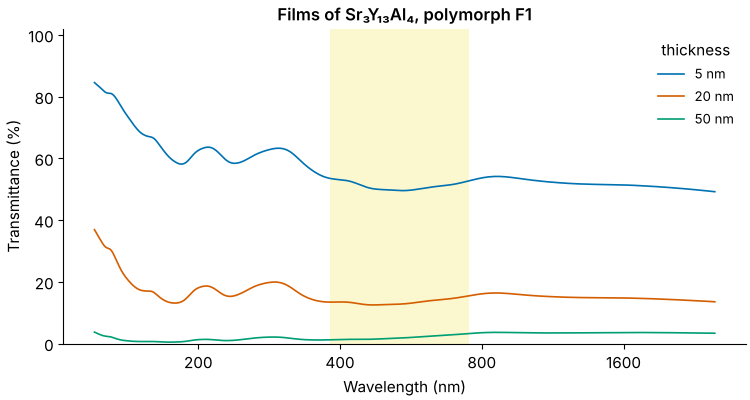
Ordering F1-1 (C2/m). The transmittance of free-standing films of fine grains. Yellow marks the visible range.

### Error bars

Each value was found again on each mesh alone. Its error bar is their standard deviation. The meshes are close to each other, and all have the same count along a₂ and a₃, so that covers only part of the sampling's error, and not the smearing, the functional or the assumed damping. Every mesh has the carriers' plasma energies, whose own error is left out.

|  | Value | 9×6×2 | 10×6×2 | 11×6×2 | ± |
| --- | --- | --- | --- | --- | --- |
| Plasma edge along y, where ε₁ first rises through zero (eV) | 11.56 | 11.63 | 11.53 | 11.52 | 0.06 |
| Reflectance at 193 nm (%) | 32.9 | 32.8 | 32.9 | 32.9 | 0.0 |
| Reflectance at 450 nm (%) | 52.1 | 52.5 | 51.8 | 52.0 | 0.4 |
| Reflectance at 589 nm (%) | 52.2 | 52.3 | 52.3 | 52.1 | 0.1 |
| Reflectance at 1550 nm (%) | 65.8 | 66.0 | 65.6 | 65.7 | 0.2 |

### Limits

Ordering F1-6 (P1) is left out, because it ran out of memory.

n, k, α, the loss function and the films use the plain mean of ε, which is rough wherever ε₁ has unlike signs along the axes.
